# The electronic properties of each polymorph of SiMo3H22

The nominal charges in SiMo3H22 are Si +4, Mo +6 and H -1. A search with a learned interatomic potential found its low states, of which a few were chosen to stand for the rest. The states were relaxed in DFT (VASP 6.6.1, r²SCAN+rVV10, PAW, a cutoff of 600 eV, no spin-orbit coupling and no U), keeping their symmetry. They were picked by the potential's energies, as the lowest states of the close polymorphs and of some unlike ones, so some low states are left out. The relaxations used a coarser k-mesh than the final energies and bands. A structure is given by its space group, its conventional cell in Å and degrees, and one atom of each site, with its Wyckoff position and fractional coordinates. Wave vectors and meshes refer to the primitive cell that was calculated, which isn't always the one printed. An atom's neighbours are those within 1.2 times the distance of its nearest, with each distance scaled by the two atoms' covalent radii, and any within the sum of those radii.

The states, with their space group (at a looser tolerance than in the listed structures), their energy in meV per atom above the lowest in DFT and in the learned potential, their volume in Å³/atom, and their r²SCAN+rVV10 gap in eV:
S1 (an ordered state), P1: 0.0, 0.0, 10.61, metal
S3 (an ordered state), P1: +0.4, +0.6, 10.63, metal
S2 (an ordered state), P1: +0.6, +0.4, 11.34, metal
S4 (an ordered state), P1: +0.8, +0.8, 10.88, metal
S5 (an ordered state), P1: +1.2, +1.1, 11.18, metal
S104 (an ordered state), P1: +2.8, +15.4, 11.21, metal
S38 (an ordered state), P1: +2.8, +12.3, 10.89, metal
S7 (an ordered state), P1: +3.1, +2.2, 10.71, metal
S8 (an ordered state), P1: +4.5, +3.0, 11.57, metal
S6 (an ordered state), P1: +4.6, +2.1, 10.80, metal
S36 (an ordered state), P1: +8.2, +12.0, 12.25, metal
S41 (an ordered state), P1: +8.6, +12.3, 12.55, metal

The polymorphs in DFT, with the static energy of the lowest state calculated for each, in meV per atom above the lowest of all and then against the competing mixture:
S1: 0.0, +61.8
S3: +0.4, +62.2
S2: +0.6, +62.4
S4: +0.8, +62.6
S5: +1.2, +63.0
S104: +2.8, +64.5
S38: +2.8, +64.6
S7: +3.1, +64.9
S8: +4.5, +66.3
S6: +4.6, +66.4
S36: +8.2, +70.0
S41: +8.6, +70.3
In static DFT SiMo3H22 lies 61.8 meV/atom above SiMo3 and H2, which are DFT's lowest mixture of the solids that the potential put in a mixture at any temperature. With the potential's free energies shifted by DFT, the lowest polymorph with DFT and its free energy above the products in meV per atom are S38 at +108.5 at 100 K, S41 at +173.9 at 300 K, S41 at +218.8 at 450 K, S41 at +262.0 at 600 K and S41 at +343.6 at 900 K. On that basis, at 100, 300, 450, 600 and 900 K SiMo3H22 is unstable, and would split into SiMo3 and H2 gas.

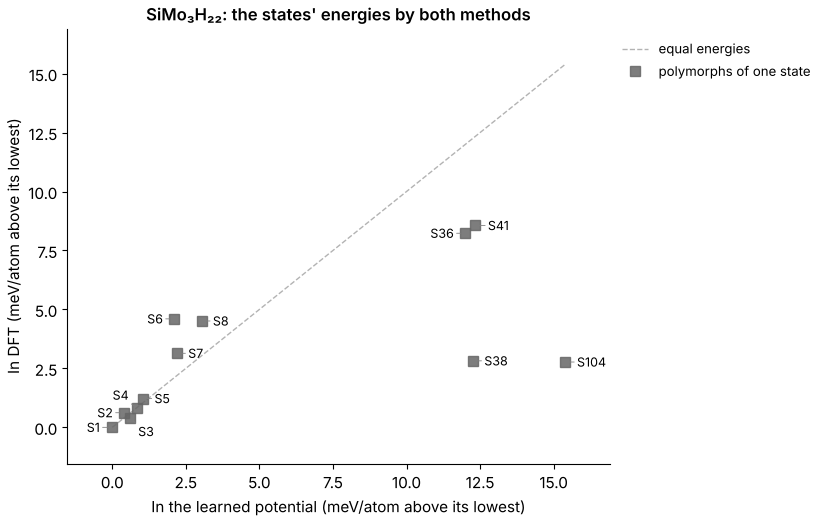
The static energies of the 12 states relaxed in r²SCAN+rVV10 against the learned potential's, by polymorph. Both put S1 lowest. After a common shift the two differ by 4.4 meV/atom, as a root mean square.

## Each polymorph's properties

The polymorphs' properties are for static structures, with no thermal expansion and no shift of the gap by vibrations.

Polymorph S1, which is taken as one ordered structure:
volume: 10.61 Å³/atom
share that is metallic: 1.00
r²SCAN+rVV10 gap: 0.000 eV
density of states at the Fermi level: 0.115 per eV and atom

Polymorph S3, which is taken as one ordered structure:
volume: 10.63 Å³/atom
share that is metallic: 1.00
r²SCAN+rVV10 gap: 0.000 eV
density of states at the Fermi level: 0.111 per eV and atom

Polymorph S2, which is taken as one ordered structure:
volume: 11.34 Å³/atom
share that is metallic: 1.00
r²SCAN+rVV10 gap: 0.000 eV
density of states at the Fermi level: 0.110 per eV and atom

Polymorph S4, which is taken as one ordered structure:
volume: 10.88 Å³/atom
share that is metallic: 1.00
r²SCAN+rVV10 gap: 0.000 eV
density of states at the Fermi level: 0.111 per eV and atom

Polymorph S5, which is taken as one ordered structure:
volume: 11.18 Å³/atom
share that is metallic: 1.00
r²SCAN+rVV10 gap: 0.000 eV
density of states at the Fermi level: 0.111 per eV and atom

Polymorph S104, which is taken as one ordered structure:
volume: 11.21 Å³/atom
share that is metallic: 1.00
r²SCAN+rVV10 gap: 0.000 eV
density of states at the Fermi level: 0.168 per eV and atom

Polymorph S38, which is taken as one ordered structure:
volume: 10.89 Å³/atom
share that is metallic: 1.00
r²SCAN+rVV10 gap: 0.000 eV
density of states at the Fermi level: 0.087 per eV and atom

Polymorph S7, which is taken as one ordered structure:
volume: 10.71 Å³/atom
share that is metallic: 1.00
r²SCAN+rVV10 gap: 0.000 eV
density of states at the Fermi level: 0.113 per eV and atom

Polymorph S8, which is taken as one ordered structure:
volume: 11.57 Å³/atom
share that is metallic: 1.00
r²SCAN+rVV10 gap: 0.000 eV
density of states at the Fermi level: 0.113 per eV and atom

Polymorph S6, which is taken as one ordered structure:
volume: 10.80 Å³/atom
share that is metallic: 1.00
r²SCAN+rVV10 gap: 0.000 eV
density of states at the Fermi level: 0.102 per eV and atom

Polymorph S36, which is taken as one ordered structure:
volume: 12.25 Å³/atom
share that is metallic: 1.00
r²SCAN+rVV10 gap: 0.000 eV
density of states at the Fermi level: 0.066 per eV and atom

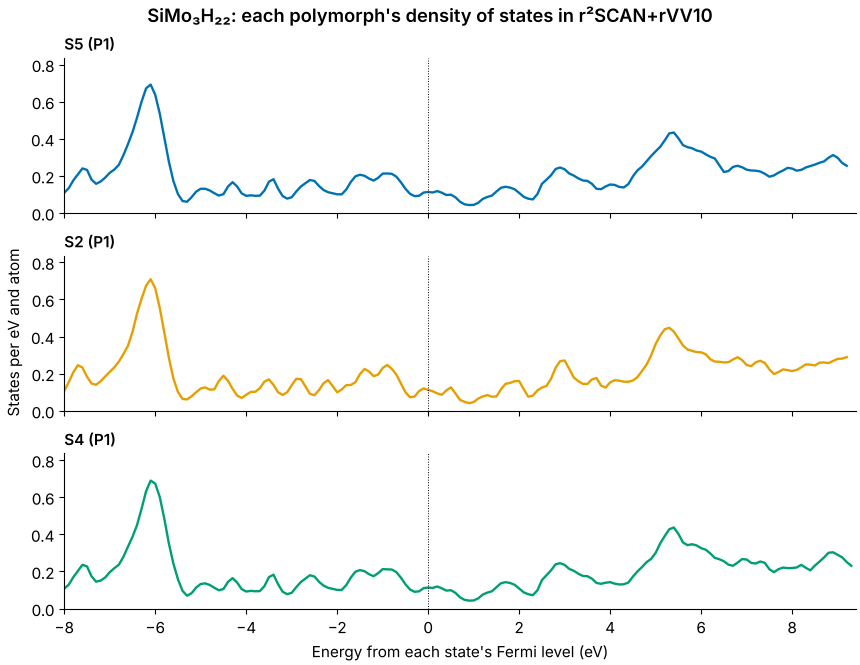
The density of states of S5, S2 and S4, the lowest 3 polymorphs in the potential at 300 K that have DFT. Each state's Fermi level is put at 0, and each is smeared by 0.1 eV.
